# Polymorphs under pressure: Ti6Sn2PbBr36, polymorph F1

DFT here is VASP in r²SCAN+rVV10.

The nominal charges in Ti6Sn2PbBr36 are Ti +4, Sn +4, Pb +4 and Br -1.

## The polymorphs of Ti6Sn2PbBr36 under pressure

Pressure favours the denser polymorph, since its free energy rises at a rate equal to its volume. All are counted from F1, which has the lowest free energy at 300 K among those calculated in DFT, though it need not have the lowest static energy. To first order, one that lies ΔF above it and differs in volume by ΔV overtakes it at P = −ΔF/ΔV, where one GPa times one Å³ is 6.2415 meV. The static energy ΔE gives a second estimate, without vibrations or the orderings' entropy.

No new runs are needed for this. A static energy is that of the polymorph's lowest state, as it was relaxed for the ranking in r²SCAN+rVV10, with no spin–orbit coupling, and a volume is the mean over its states by their shares at 300 K. The free energies are those of the polymorphs' ranking, which adds the learned potential's harmonic vibrations and the orderings' entropy to DFT's energies. A relaxation settles a volume only roughly, so a ΔV within a chosen 0.5%, here 0.173 Å³/atom, is taken to leave the crossing unresolved.

| polymorph | volume (Å³/atom) | ΔV (Å³/atom) | ΔF at 300 K (meV/atom) | static ΔE (meV/atom) | crossing at 300 K (GPa) | static crossing (GPa) |
| --- | --- | --- | --- | --- | --- | --- |
| F1 | 34.548 | 0.000 | 0.00 | 0.00 | — | — |
| F3 | 35.106 | +0.558 | +0.80 | +2.57 | none | none |
| F2 | 34.707 | +0.159 | +0.86 | +1.52 | unresolved | unresolved |
| S293 | 35.462 | +0.914 | +8.28 | +7.72 | none | none |
| S276 | 35.005 | +0.457 | +8.61 | +6.32 | none | none |
| S277 | 35.030 | +0.482 | +9.59 | +6.59 | none | none |
| S292 | 36.290 | +1.742 | +9.99 | +7.74 | none | none |
| S271 | 34.849 | +0.301 | +10.17 | +6.13 | none | none |
| S294 | 34.661 | +0.113 | +11.05 | +8.62 | unresolved | unresolved |
| S291 | 34.853 | +0.305 | +11.19 | +8.66 | none | none |

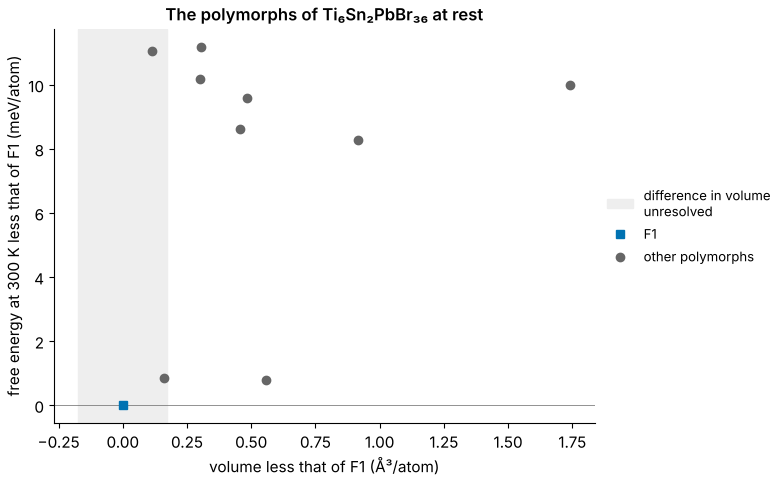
Each polymorph's free energy at 300 K against its static volume, both counted from those of F1. Pressure favours the points to the left.

First order neglects that two polymorphs may compress differently, so it holds only at a pressure that is small beside the bulk modulus. That of F1's main ordering is 7.9 GPa, and the order is followed to a fifth of it, 1.6 GPa. No polymorph that is more than 0.5% denser overtakes F1 at 300 K up to 1.6 GPa.

### How far to trust it

The thermal terms are the learned potential's and harmonic, which is poor for a polymorph with soft modes, and nothing here measures their error. The volumes are static ones at rest, so thermal expansion is left out. Only polymorphs that were calculated in DFT are compared, so a denser one that is high at rest would be missed, and so would decomposition into other compounds.
